# Thermoelectric transport: ErCrInO5, polymorph F1

The bands are VASP's, in r²SCAN, with a Hubbard U where the polymorph has one.

The nominal charges in ErCrInO5 are Er +3, Cr +6, In +1 and O -2.

## Thermoelectric transport in ErCrInO5 (F1)

The values are those of state F1-1, which stands for the polymorph. The bands, and any rates of scattering, are those of the calculation of the carriers.

### From the bands alone

The Seebeck coefficient S is the mean entropy that a carrier takes with it, over its charge. It depends on how the time between collisions changes with energy, and not on its size, so with few carriers, all of one kind, the bands nearly settle it. Rigid bands are filled to each doping. Two simple models show how much it hangs on the scattering: one time for all carriers, and a rate in proportion to the density of states, as sound waves give. σ/τ is the conductivity for each second of that one time. A mean S is tr(σS)/tr σ, in which each direction counts by its conductivity, so off-diagonal terms can put it outside the three entries shown. The second model's rate can turn the sign of S, which is that model's doing and no prediction. Where heat excites about as many carriers as the doping gives, electrons and holes cancel in S, which then hangs on the gap and on the ratio of their times.

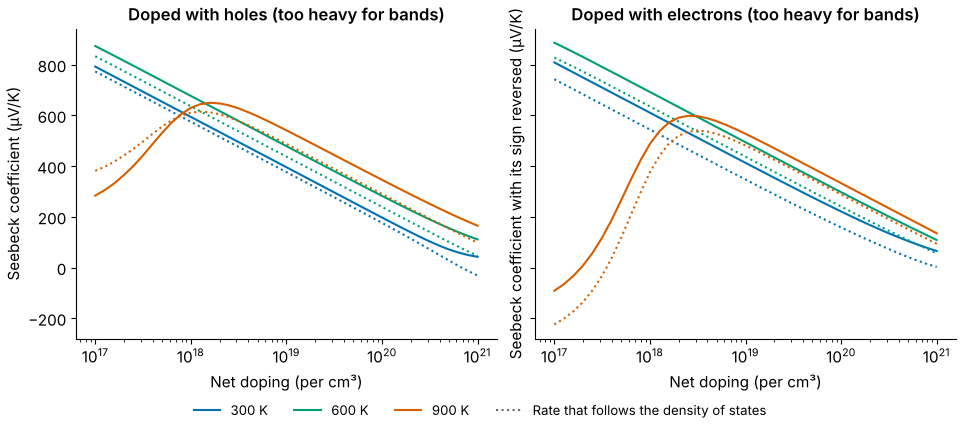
The Seebeck coefficient of ErCrInO5 (F1) from its bands alone, for grains side by side. Solid lines give every carrier the same time between collisions, and dotted ones a rate of scattering in proportion to the density of states. Where the carriers are too heavy for bands, the values are only formal.

With holes, which are too heavy for band transport, so that these are formal values, BoltzTraP2's sums give the following, with S in μV/K:

| T (K) | Net doping per cm³ | Fermi level into the band (eV) | S xx | S yy | S zz | Mean S | Mean S in the second model | σ/τ (S/(m s)) |
| --- | --- | --- | --- | --- | --- | --- | --- | --- |
| 300 | 10¹⁷ | −0.187 | +788 | +976 | +801 | +792 | +773 | 9.06×10¹⁴ |
| 300 | 3×10¹⁷ | −0.159 | +693 | +881 | +706 | +698 | +679 | 2.72×10¹⁵ |
| 300 | 10¹⁸ | −0.127 | +589 | +778 | +603 | +594 | +575 | 9.06×10¹⁵ |
| 300 | 3×10¹⁸ | −0.099 | +495 | +684 | +508 | +499 | +480 | 2.71×10¹⁶ |
| 300 | 10¹⁹ | −0.067 | +391 | +584 | +404 | +396 | +376 | 9.03×10¹⁶ |
| 300 | 3×10¹⁹ | −0.037 | +296 | +499 | +310 | +301 | +281 | 2.69×10¹⁷ |
| 300 | 10²⁰ | 0.000 | +191 | +421 | +209 | +197 | +176 | 8.69×10¹⁷ |
| 300 | 3×10²⁰ | +0.044 | +95 | +347 | +125 | +107 | +76 | 2.29×10¹⁸ |
| 300 | 10²¹ | +0.108 | +19 | +200 | +66 | +42 | −31 | 4.28×10¹⁸ |
| 600 | 10¹⁷ | −0.434 | +861 | +1025 | +891 | +874 | +833 | 5.21×10¹⁴ |
| 600 | 3×10¹⁷ | −0.377 | +767 | +945 | +798 | +780 | +740 | 1.56×10¹⁵ |
| 600 | 10¹⁸ | −0.314 | +664 | +843 | +694 | +677 | +636 | 5.19×10¹⁵ |
| 600 | 3×10¹⁸ | −0.258 | +569 | +748 | +599 | +582 | +541 | 1.56×10¹⁶ |
| 600 | 10¹⁹ | −0.195 | +465 | +644 | +496 | +479 | +438 | 5.17×10¹⁶ |
| 600 | 3×10¹⁹ | −0.138 | +371 | +549 | +402 | +385 | +343 | 1.53×10¹⁷ |
| 600 | 10²⁰ | −0.073 | +269 | +443 | +300 | +283 | +239 | 4.92×10¹⁷ |
| 600 | 3×10²⁰ | −0.009 | +178 | +343 | +211 | +193 | +144 | 1.33×10¹⁸ |
| 600 | 10²¹ | +0.071 | +95 | +224 | +125 | +111 | +46 | 3.21×10¹⁸ |
| 900 | 10¹⁷ | −0.599 | +270 | −235 | +392 | +284 | +381 | 2.01×10¹⁵ |
| 900 | 3×10¹⁷ | −0.579 | +420 | −40 | +518 | +433 | +491 | 2.28×10¹⁵ |
| 900 | 10¹⁸ | −0.522 | +618 | +458 | +664 | +630 | +611 | 3.92×10¹⁵ |
| 900 | 3×10¹⁸ | −0.444 | +619 | +686 | +644 | +630 | +581 | 1.01×10¹⁶ |
| 900 | 10¹⁹ | −0.352 | +530 | +640 | +552 | +541 | +487 | 3.30×10¹⁶ |
| 900 | 3×10¹⁹ | −0.266 | +437 | +551 | +458 | +448 | +393 | 9.80×10¹⁶ |
| 900 | 10²⁰ | −0.171 | +335 | +447 | +356 | +346 | +290 | 3.19×10¹⁷ |
| 900 | 3×10²⁰ | −0.082 | +245 | +350 | +264 | +255 | +197 | 9.01×10¹⁷ |
| 900 | 10²¹ | +0.026 | +157 | +239 | +169 | +165 | +98 | 2.49×10¹⁸ |

With four different tenths of the k-points left out of the fit, the mean S at 300 K and 10¹⁹ holes per cm³ is +395.6, +395.0, +394.1 and +394.4.

With electrons, which are too heavy for band transport, so that these are formal values, BoltzTraP2's sums give the following, with S in μV/K:

| T (K) | Net doping per cm³ | Fermi level into the band (eV) | S xx | S yy | S zz | Mean S | Mean S in the second model | σ/τ (S/(m s)) |
| --- | --- | --- | --- | --- | --- | --- | --- | --- |
| 300 | 10¹⁷ | −0.182 | −824 | −780 | −801 | −809 | −743 | 5.57×10¹⁴ |
| 300 | 3×10¹⁷ | −0.154 | −730 | −685 | −706 | −714 | −648 | 1.67×10¹⁵ |
| 300 | 10¹⁸ | −0.122 | −626 | −582 | −602 | −611 | −544 | 5.56×10¹⁵ |
| 300 | 3×10¹⁸ | −0.094 | −532 | −487 | −508 | −516 | −450 | 1.67×10¹⁶ |
| 300 | 10¹⁹ | −0.062 | −429 | −384 | −405 | −413 | −347 | 5.53×10¹⁶ |
| 300 | 3×10¹⁹ | −0.033 | −336 | −289 | −311 | −320 | −255 | 1.64×10¹⁷ |
| 300 | 10²⁰ | +0.003 | −238 | −187 | −211 | −221 | −158 | 5.23×10¹⁷ |
| 300 | 3×10²⁰ | +0.042 | −159 | −97 | −124 | −138 | −76 | 1.39×10¹⁸ |
| 300 | 10²¹ | +0.100 | −86 | −14 | −35 | −65 | −2 | 3.22×10¹⁸ |
| 600 | 10¹⁷ | −0.434 | −901 | −852 | −874 | −887 | −828 | 3.25×10¹⁴ |
| 600 | 3×10¹⁷ | −0.377 | −810 | −758 | −784 | −796 | −738 | 9.71×10¹⁴ |
| 600 | 10¹⁸ | −0.315 | −707 | −654 | −681 | −692 | −635 | 3.24×10¹⁵ |
| 600 | 3×10¹⁸ | −0.258 | −613 | −560 | −586 | −598 | −541 | 9.70×10¹⁵ |
| 600 | 10¹⁹ | −0.196 | −509 | −456 | −483 | −494 | −437 | 3.22×10¹⁶ |
| 600 | 3×10¹⁹ | −0.138 | −414 | −361 | −388 | −400 | −343 | 9.59×10¹⁶ |
| 600 | 10²⁰ | −0.074 | −312 | −258 | −286 | −297 | −240 | 3.10×10¹⁷ |
| 600 | 3×10²⁰ | −0.011 | −219 | −165 | −194 | −205 | −149 | 8.60×10¹⁷ |
| 600 | 10²¹ | +0.068 | −118 | −68 | −101 | −108 | −56 | 2.23×10¹⁸ |
| 900 | 10¹⁷ | −0.600 | +79 | −399 | +216 | +92 | +225 | 1.89×10¹⁵ |
| 900 | 3×10¹⁷ | −0.579 | −116 | −510 | +22 | −104 | +46 | 1.91×10¹⁵ |
| 900 | 10¹⁸ | −0.523 | −497 | −626 | −420 | −488 | −375 | 2.71×10¹⁵ |
| 900 | 3×10¹⁸ | −0.445 | −604 | −594 | −585 | −598 | −540 | 6.48×10¹⁵ |
| 900 | 10¹⁹ | −0.352 | −533 | −500 | −526 | −527 | −481 | 2.09×10¹⁶ |
| 900 | 3×10¹⁹ | −0.267 | −442 | −406 | −435 | −436 | −391 | 6.21×10¹⁶ |
| 900 | 10²⁰ | −0.172 | −338 | −302 | −333 | −333 | −288 | 2.03×10¹⁷ |
| 900 | 3×10²⁰ | −0.082 | −243 | −208 | −240 | −238 | −194 | 5.75×10¹⁷ |
| 900 | 10²¹ | +0.026 | −136 | −107 | −142 | −135 | −94 | 1.59×10¹⁸ |

With four different tenths of the k-points left out of the fit, the mean S at 300 K and 10¹⁹ electrons per cm³ is −413.3, −412.5, −411.4 and −412.9.

### Limits

The error bar on a Seebeck coefficient from the bands alone is its largest change when a tenth of the k-points is left out of the fit. That covers the sampling alone, and not the functional or the model. U − J is 1.8 eV on Cr d, as fixed by matching half of HSE06's gap in this compound. The moments were started parallel, which needn't be the lowest order, and the cell ended with 8.0 μB. That state is kept at every temperature. That parts the two spins' edges by 403 meV for holes and over 1.2 eV for electrons. Once heat disorders the moments both spins would count alike, which can double a band's effective density of states and add up to (k/e) ln 2 to the size of its Seebeck coefficient. Any open shell's filling is the one in which the run settled, and wasn't compared with others. The 4f electrons are held in the core, so their levels and moments, which may trap or scatter carriers, are left out. No power factor is given. Moments that heat has disordered would scatter the carriers and change their bands, which this calculation leaves out. The holes are so heavy that they may hop, and the Seebeck coefficient of a band then doesn't apply. The electrons are so heavy that they may hop, and the Seebeck coefficient of a band then doesn't apply. The bands are taken as rigid, and as they are at 0 K. Whether the crystal can be doped so far, or survives these temperatures, isn't decided here.
